# Infrared spectrum and reflectivity: TiBe2Se3O10, polymorph S1

The nominal charges in TiBe2Se3O10 are Ti +4, Be +2, Se +4 and O -2.

## The lines

A vibration absorbs infrared light if it moves charge. Its dipole p is the sum over the atoms of the Born charge times the mass-weighted eigenvector over the root of the mass. The modes are from r²SCAN+rVV10 and the Born charges from r²SCAN, both in our DFT code. A line's strength, averaged over directions, is 974.88 |p|² in km/mol of cells, with p in e/√amu. For the strongest, at 605 cm⁻¹ (A), that is 974.88 × 1.38779 = 1352.9 km/mol, and the cell holds one formula unit.

| cm⁻¹ | µm | Symmetry | Strength (km/mol per formula unit) | Share of all (%) | Share along x, y, z (%) | Kinetic energy and motion |
| --- | --- | --- | --- | --- | --- | --- |
| 86.4 | 115.8 | A | 9.30 | 0.1 | 53 19 28 | Se 58%, O 35% |
| 111.8 | 89.4 | A | 2.52 | 0.0 | 1 0 99 | Se 52%, O 40% |
| 133.8 | 74.8 | A | 26.0 | 0.2 | 98 0 1 | Se 54%, O 30% |
| 139.1 | 71.9 | A | 16.2 | 0.1 | 30 11 59 | O 62%, Se 35% |
| 151.6 | 66.0 | A | 5.71 | 0.0 | 2 8 90 | Se 53%, O 43% |
| 154.1 | 64.9 | A | 12.4 | 0.1 | 7 15 78 | Se 59%, O 35% |
| 178.7 | 56.0 | A | 9.73 | 0.1 | 11 17 72 | Se 65%, O 32% |
| 204.7 | 48.8 | A | 68.1 | 0.5 | 86 10 4 | O 74%, Ti 19% |
| 213.6 | 46.8 | A | 10.4 | 0.1 | 2 46 51 | O 43%, Ti 27%, Se 27% |
| 230.9 | 43.3 | A | 6.12 | 0.0 | 38 53 9 | O 77%, Se 18% |
| 250.5 | 39.9 | A | 9.02 | 0.1 | 29 41 30 | O 73% |
| 256.5 | 39.0 | A | 75.8 | 0.6 | 79 21 0 | O 74% |
| 266.5 | 37.5 | A | 76.4 | 0.6 | 6 2 92 | O 73%, Se 16% |
| 267.5 | 37.4 | A | 15.4 | 0.1 | 28 22 51 | O 61%, Se 24% |
| 294.2 | 34.0 | A | 214 | 1.6 | 63 36 1 | O 88% |
| 315.3 | 31.7 | A | 59.2 | 0.5 | 69 27 4 | O 75% |
| 327.5 | 30.5 | A | 296 | 2.3 | 67 0 33 | O 81%, Se 16% |
| 341.9 | 29.2 | A | 328 | 2.5 | 49 43 7 | O 70%, Ti 19% |
| 355.7 | 28.1 | A | 58.0 | 0.4 | 26 19 55 | O 69%, Se 18% |
| 373.6 | 26.8 | A | 7.92 | 0.1 | 84 16 0 | O 85% |
| 395.7 | 25.3 | A | 7.14 | 0.1 | 5 26 69 | O 76% |
| 423.3 | 23.6 | A | 70.0 | 0.5 | 55 45 0 | O 90% |
| 432.8 | 23.1 | A | 79.4 | 0.6 | 4 0 96 | O 65%, Be 15% |
| 451.0 | 22.2 | A | 503 | 3.8 | 14 52 34 | O 75% |
| 459.6 | 21.8 | A | 330 | 2.5 | 10 24 66 | O 69%, Ti 22% |
| 471.8 | 21.2 | A | 186 | 1.4 | 28 43 29 | O 82% |
| 486.8 | 20.5 | A | 30.1 | 0.2 | 33 43 24 | O 67% |
| 529.8 | 18.9 | A | 666 | 5.1 | 81 9 10 | O 77% |
| 539.8 | 18.5 | A | 232 | 1.8 | 1 26 73 | O 68%, Be 27% |
| 592.2 | 16.9 | A | 369 | 2.8 | 3 81 15 | O 61%, Be 23%; stretches Se–O |
| 605.0 | 16.5 | A | 1353 | 10.3 | 77 22 1 | O 54%, Be 42%; stretches Be–O |
| 651.4 | 15.4 | A | 917 | 7.0 | 87 9 5 | O 80%, Se 16%; stretches Se–O |
| 665.8 | 15.0 | A | 481 | 3.7 | 2 8 90 | O 70%, Be 19%; stretches Se–O |
| 693.6 | 14.4 | A | 205 | 1.6 | 6 64 30 | O 52%, Be 41%; stretches Be–O |
| 698.1 | 14.3 | A | 1034 | 7.9 | 11 80 9 | O 49%, Be 46%; stretches Be–O |
| 732.5 | 13.7 | A | 338 | 2.6 | 12 34 53 | O 63%, Be 29%; stretches Se–O and Be–O |
| 740.1 | 13.5 | A | 768 | 5.9 | 18 5 76 | O 54%, Be 38%; stretches Be–O and Se–O |
| 763.5 | 13.1 | A | 1005 | 7.7 | 11 0 89 | O 50%, Be 44%; stretches Be–O |
| 779.7 | 12.8 | A | 387 | 3.0 | 20 9 71 | Be 48%, O 42% |
| 795.0 | 12.6 | A | 660 | 5.0 | 89 0 11 | O 68%, Be 23%; stretches Se–O and Be–O |
| 812.5 | 12.3 | A | 208 | 1.6 | 53 37 10 | O 60%, Be 26% |
| 842.4 | 11.9 | A | 765 | 5.8 | 22 78 0 | O 85%; stretches Se–O |
| 898.2 | 11.1 | A | 92.4 | 0.7 | 3 1 96 | O 72%, Be 22%; stretches Se–O and Be–O |
| 926.4 | 10.8 | A | 607 | 4.6 | 37 7 56 | O 67%, Be 28%; stretches Be–O and Se–O |
| 947.0 | 10.6 | A | 505 | 3.9 | 14 63 23 | O 81% |

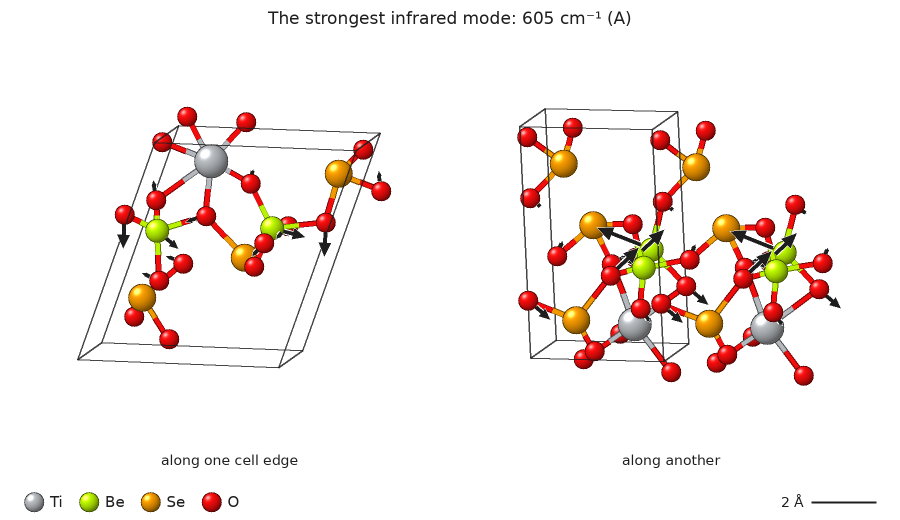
The strongest infrared mode of polymorph S1 of TiBe2Se3O10, at 605 cm⁻¹ (A). Its kinetic energy and motion: O 54%, Be 42%; stretches Be–O. The arrows give the atoms' displacements, much enlarged and seen along two edges of the cell. Those under 15% of the largest are left out.

## The spectrum

A line's oscillator tensor is S(αβ) = 4π(e²/4πε₀) p(α) p(β)/V, with e²/4πε₀ = 14.400 eV Å and V = 211.49 Å³, times 521.47² to put it in cm⁻². With ε∞, from the permittivity's run, in the last row:

| cm⁻¹ | S xx | yy | zz | yz | xz | xy |
| --- | --- | --- | --- | --- | --- | --- |
| 86.4 | 1184 | 413 | 623 | -507 | 859 | -699 |
| 111.8 | 6 | 1 | 594 | 23 | -61 | -2 |
| 133.8 | 6110 | 8 | 86 | 27 | -726 | -226 |
| 139.1 | 1176 | 420 | 2273 | 977 | -1635 | -703 |
| 151.6 | 21 | 116 | 1226 | 377 | -161 | -49 |
| 154.1 | 198 | 444 | 2314 | -1014 | -677 | 297 |
| 178.7 | 262 | 395 | 1666 | -811 | -661 | 322 |
| 204.7 | 13970 | 1700 | 575 | -989 | -2835 | 4873 |
| 213.6 | 59 | 1150 | 1283 | 1215 | -275 | -261 |
| 230.9 | 557 | 769 | 134 | -320 | 273 | -654 |
| 250.5 | 631 | 881 | 641 | -752 | 636 | -745 |
| 256.5 | 14208 | 3886 | 1 | 72 | -137 | -7430 |
| 266.5 | 1162 | 284 | 16777 | -2183 | 4415 | -575 |
| 267.5 | 1028 | 794 | 1863 | -1217 | 1384 | -904 |
| 294.2 | 32230 | 18351 | 572 | 3241 | -4295 | -24320 |
| 315.3 | 9747 | 3824 | 562 | 1466 | 2341 | 6105 |
| 327.5 | 46921 | 78 | 23546 | -1353 | -33238 | 1909 |
| 341.9 | 38488 | 33985 | 5777 | 14012 | -14911 | -36166 |
| 355.7 | 3629 | 2633 | 7590 | 4470 | 5248 | 3091 |
| 373.6 | 1580 | 310 | 0 | 1 | 3 | 700 |
| 395.7 | 89 | 442 | 1173 | 720 | 322 | 198 |
| 423.3 | 9194 | 7471 | 48 | -601 | -666 | 8288 |
| 432.8 | 800 | 4 | 18154 | -283 | -3810 | 59 |
| 451.0 | 16941 | 62002 | 41140 | -50505 | 26400 | -32410 |
| 459.6 | 8094 | 18710 | 52020 | 31198 | 20520 | 12306 |
| 471.8 | 12206 | 19158 | 12952 | -15753 | 12574 | -15292 |
| 486.8 | 2370 | 3102 | 1716 | 2307 | 2017 | 2712 |
| 529.8 | 129186 | 13778 | 16100 | 14894 | -45605 | -42189 |
| 539.8 | 724 | 14262 | 40424 | 24011 | 5410 | 3213 |
| 592.2 | 2913 | 71854 | 13402 | -31032 | -6248 | 14468 |
| 605.0 | 248810 | 70369 | 3719 | 16177 | -30419 | -132320 |
| 651.4 | 189641 | 19038 | 10063 | 13841 | 43685 | 60086 |
| 665.8 | 1903 | 9198 | 103607 | -30871 | 14040 | -4183 |
| 693.6 | 2975 | 31088 | 14871 | -21501 | -6652 | 9617 |
| 698.1 | 27505 | 197863 | 21373 | 65030 | 24246 | 73772 |
| 732.5 | 9857 | 27785 | 42937 | -34540 | 20572 | -16549 |
| 740.1 | 33446 | 9717 | 140109 | 36897 | 68455 | 18027 |
| 763.5 | 26619 | 858 | 212336 | 13494 | -75181 | -4778 |
| 779.7 | 18411 | 8008 | 65967 | 22984 | 34849 | 12142 |
| 795.0 | 140757 | 3 | 16642 | 216 | -48399 | -627 |
| 812.5 | 26300 | 18443 | 4807 | -9416 | 11244 | -22024 |
| 842.4 | 39691 | 142949 | 51 | 2704 | 1425 | 75325 |
| 898.2 | 703 | 125 | 21235 | -1629 | -3863 | 296 |
| 926.4 | 53253 | 10220 | 81391 | 28841 | -65836 | -23329 |
| 947.0 | 16455 | 75951 | 28154 | -46242 | -21524 | 35352 |
| ε∞ | 3.417 | 3.245 | 3.344 | 0.047 | -0.092 | -0.077 |

Each line is a damped oscillator, which adds S/(ω₀² − ω² − iγω) to ε∞. A harmonic calculation gives no γ, so for drawing and tabulating the curves it is set to 3 cm⁻¹ plus 2% of ω₀, which is a setting and not a result. The peaks' heights rest on that, and their areas don't. With the complex index N = √ε, the reflectivity at normal incidence is |(N − 1)/(N + 1)|² and the absorption coefficient is 4πω Im N, with ω in cm⁻¹. Where a line is strong enough for its longitudinal frequency to lie well above it compared with the damping, the real part of the permittivity along its polarisation is negative over much of the range between the two, so light of that polarisation is strongly reflected there (a reststrahlen band), with a peak reflectivity that depends on the assumed damping. The permittivity has off-diagonal entries, which mix the polarisations, so these curves from its diagonal are approximate.

| cm⁻¹ | ε xx (real, imaginary) | ε yy (real, imaginary) | ε zz (real, imaginary) | Reflectivity along x, y, z (%) | Mean absorption (cm⁻¹) |
| --- | --- | --- | --- | --- | --- |
| 15 | 8.35, 0.01 | 6.08, 0.00 | 6.66, 0.00 | 23.6 17.9 19.5 | 0.190 |
| 30 | 8.41, 0.02 | 6.09, 0.01 | 6.69, 0.01 | 23.7 17.9 19.6 | 0.805 |
| 45 | 8.51, 0.03 | 6.13, 0.01 | 6.75, 0.02 | 24.0 18.0 19.7 | 2.06 |
| 60 | 8.70, 0.05 | 6.19, 0.02 | 6.86, 0.03 | 24.4 18.2 20.0 | 4.81 |
| 75 | 9.17, 0.17 | 6.34, 0.06 | 7.12, 0.09 | 25.4 18.6 20.7 | 17.6 |
| 90 | 7.51, 0.93 | 5.73, 0.32 | 6.28, 0.50 | 21.9 16.9 18.6 | 127 |
| 105 | 8.89, 0.18 | 6.14, 0.04 | 7.20, 0.21 | 24.8 18.0 20.9 | 34.5 |
| 120 | 10.10, 0.43 | 6.31, 0.05 | 7.01, 0.23 | 27.2 18.5 20.4 | 60.7 |
| 135 | 6.25, 7.27 | 6.62, 0.23 | 8.45, 1.20 | 30.6 19.4 24.1 | 873 |
| 150 | 7.24, 0.53 | 6.56, 0.35 | 7.76, 2.18 | 21.1 19.3 23.4 | 348 |
| 165 | 8.37, 0.26 | 6.39, 0.12 | 5.81, 0.41 | 23.7 18.8 17.2 | 106 |
| 180 | 9.31, 0.52 | 6.51, 0.38 | 5.79, 1.34 | 25.7 19.1 17.8 | 329 |
| 195 | 11.59, 1.29 | 7.04, 0.25 | 6.55, 0.23 | 30.0 20.5 19.2 | 229 |
| 210 | 4.62, 3.19 | 6.63, 0.84 | 6.97, 0.66 | 18.8 19.6 20.4 | 874 |
| 225 | 8.24, 0.66 | 6.84, 0.36 | 6.92, 0.27 | 23.5 20.0 20.2 | 222 |
| 240 | 10.05, 0.81 | 7.25, 0.37 | 7.74, 0.35 | 27.2 21.1 22.2 | 261 |
| 255 | 11.64, 6.68 | 7.67, 2.09 | 9.17, 1.21 | 34.1 23.1 25.6 | 1620 |
| 270 | 8.52, 1.89 | 7.10, 0.85 | 2.83, 5.17 | 24.7 20.8 24.5 | 1943 |
| 285 | 13.37, 2.95 | 9.39, 1.56 | 5.62, 0.63 | 33.3 26.2 16.7 | 940 |
| 300 | 4.87, 5.60 | 4.02, 2.94 | 6.91, 0.55 | 25.9 17.0 20.3 | 2423 |
| 315 | 11.16, 6.28 | 6.54, 2.03 | 8.83, 1.39 | 33.2 20.5 25.0 | 2023 |
| 330 | 2.24, 14.02 | 8.70, 1.84 | 3.96, 6.35 | 45.2 25.0 27.9 | 5644 |
| 345 | -3.16, 9.70 | 1.37, 7.55 | 4.58, 2.27 | 49.8 34.2 16.3 | 7046 |
| 360 | 0.65, 1.97 | 3.23, 1.31 | 4.27, 1.67 | 13.6 10.1 14.1 | 2406 |
| 375 | 3.15, 1.06 | 4.94, 0.55 | 5.77, 0.47 | 9.2 14.6 17.1 | 809 |
| 390 | 4.70, 0.54 | 6.05, 0.45 | 6.88, 0.52 | 13.8 17.9 20.2 | 515 |
| 405 | 6.05, 0.58 | 7.08, 0.57 | 7.74, 0.61 | 17.9 20.7 22.3 | 568 |
| 420 | 7.40, 1.91 | 8.56, 1.83 | 9.61, 1.28 | 22.3 24.7 26.5 | 1521 |
| 435 | 7.07, 1.32 | 9.67, 2.13 | 9.31, 4.82 | 21.1 27.1 29.2 | 2465 |
| 450 | 8.13, 4.04 | 9.41, 12.56 | 10.68, 10.74 | 26.4 40.4 38.4 | 7455 |
| 465 | 6.57, 2.70 | 1.48, 5.36 | -0.80, 7.66 | 21.6 27.2 40.2 | 7805 |
| 480 | 6.51, 1.74 | 1.42, 2.36 | 0.98, 2.25 | 20.1 13.0 13.8 | 4051 |
| 495 | 8.46, 1.29 | 3.27, 0.99 | 3.30, 0.99 | 24.2 9.4 9.5 | 1579 |
| 510 | 11.63, 2.34 | 4.95, 0.78 | 5.18, 0.93 | 30.5 14.8 15.6 | 1538 |
| 525 | 15.46, 12.52 | 6.52, 2.05 | 7.22, 2.79 | 42.6 20.5 23.0 | 5267 |
| 540 | -0.25, 6.15 | 4.83, 2.97 | 3.47, 6.39 | 35.1 18.5 28.2 | 8630 |
| 555 | 4.83, 2.07 | 5.69, 1.13 | 2.71, 1.37 | 16.4 17.3 8.7 | 2564 |
| 570 | 8.51, 2.02 | 7.89, 1.51 | 4.43, 0.75 | 24.8 23.1 13.1 | 1884 |
| 585 | 13.33, 4.21 | 11.09, 5.50 | 5.76, 1.28 | 33.9 32.3 17.7 | 4013 |
| 600 | 17.75, 19.88 | 4.50, 9.56 | 5.13, 1.46 | 49.2 35.6 16.1 | 10479 |
| 615 | -6.20, 10.95 | -0.40, 3.97 | 5.98, 0.86 | 58.4 30.2 17.9 | 12165 |
| 630 | 2.00, 4.75 | 2.92, 1.61 | 7.46, 1.00 | 23.9 10.1 21.8 | 4995 |
| 645 | 7.93, 12.31 | 5.30, 2.24 | 9.52, 2.30 | 39.9 17.9 26.9 | 7238 |
| 660 | -8.16, 9.37 | 5.54, 2.71 | 10.66, 7.39 | 64.3 19.4 34.0 | 13390 |
| 675 | -3.36, 2.81 | 7.90, 3.29 | 2.81, 5.25 | 58.0 25.0 24.8 | 10730 |
| 690 | -0.06, 2.71 | 11.67, 11.46 | 6.14, 3.84 | 23.4 39.7 22.9 | 9972 |
| 705 | -0.63, 2.51 | -6.32, 11.48 | 6.01, 3.40 | 28.9 58.6 21.7 | 14925 |
| 720 | 1.54, 1.70 | -2.38, 3.48 | 10.07, 4.27 | 8.6 46.2 29.6 | 9307 |
| 735 | 2.66, 3.56 | -1.32, 3.71 | 10.57, 13.11 | 18.2 36.7 41.3 | 13351 |
| 750 | 1.83, 2.76 | -0.78, 1.53 | 3.86, 10.89 | 14.7 32.9 38.7 | 12368 |
| 765 | 2.82, 3.74 | 0.76, 1.01 | -2.19, 17.78 | 18.9 5.9 54.3 | 14858 |
| 780 | 4.17, 4.92 | 1.61, 1.25 | -6.44, 9.17 | 23.5 5.9 59.6 | 14706 |
| 795 | 0.50, 10.59 | 2.50, 1.06 | -5.45, 4.04 | 42.2 7.0 65.3 | 16809 |
| 810 | -3.04, 4.80 | 3.48, 2.11 | -3.43, 1.89 | 48.8 13.2 66.6 | 15424 |
| 825 | -1.84, 2.31 | 4.30, 2.75 | -1.93, 1.00 | 45.2 16.9 63.9 | 12495 |
| 840 | -0.86, 3.04 | 3.02, 8.41 | -0.73, 0.66 | 32.0 34.0 46.9 | 14298 |
| 855 | -1.59, 1.41 | -2.63, 3.47 | 0.19, 0.55 | 50.2 48.5 12.0 | 13156 |
| 870 | -0.49, 0.68 | -0.86, 1.18 | 1.02, 0.59 | 37.5 38.3 1.9 | 7921 |
| 885 | 0.35, 0.55 | 0.30, 0.68 | 1.90, 0.96 | 7.6 9.3 4.8 | 4423 |
| 900 | 1.11, 0.70 | 1.14, 0.59 | 1.98, 1.92 | 2.5 1.8 10.0 | 4564 |
| 915 | 1.90, 1.54 | 1.94, 0.85 | 2.66, 2.54 | 7.8 4.5 13.6 | 5885 |
| 930 | 0.15, 2.77 | 2.37, 1.70 | -0.03, 4.28 | 21.9 9.3 28.9 | 12224 |
| 945 | -0.19, 1.55 | 1.51, 3.80 | -0.64, 2.48 | 21.4 20.6 29.1 | 13208 |
| 960 | -0.14, 0.68 | -0.67, 1.67 | -0.75, 1.06 | 23.5 30.1 37.4 | 11132 |
| 975 | 0.35, 0.32 | 0.09, 0.60 | -0.04, 0.47 | 6.8 15.3 22.8 | 5141 |
| 990 | 0.70, 0.20 | 0.61, 0.31 | 0.43, 0.28 | 1.1 2.3 4.8 | 2125 |
| 1005 | 0.95, 0.14 | 0.95, 0.20 | 0.76, 0.19 | 0.2 0.3 0.8 | 1196 |
| 1020 | 1.14, 0.11 | 1.19, 0.14 | 1.00, 0.14 | 0.2 0.3 0.1 | 808 |
| 1035 | 1.30, 0.09 | 1.37, 0.11 | 1.20, 0.12 | 0.5 0.7 0.3 | 602 |
| 1050 | 1.44, 0.08 | 1.52, 0.09 | 1.36, 0.09 | 0.8 1.1 0.6 | 476 |
| 1065 | 1.55, 0.07 | 1.64, 0.07 | 1.49, 0.08 | 1.2 1.5 1.0 | 391 |
| 1080 | 1.66, 0.06 | 1.74, 0.06 | 1.61, 0.07 | 1.6 1.9 1.4 | 330 |
| 1095 | 1.75, 0.05 | 1.83, 0.05 | 1.71, 0.06 | 1.9 2.3 1.8 | 285 |
| 1110 | 1.83, 0.05 | 1.91, 0.05 | 1.80, 0.05 | 2.3 2.6 2.2 | 250 |
| 1125 | 1.90, 0.04 | 1.99, 0.04 | 1.88, 0.05 | 2.6 2.9 2.5 | 222 |
| 1140 | 1.97, 0.04 | 2.05, 0.04 | 1.96, 0.04 | 2.8 3.2 2.8 | 199 |
| 1155 | 2.04, 0.03 | 2.11, 0.03 | 2.02, 0.04 | 3.1 3.4 3.0 | 180 |

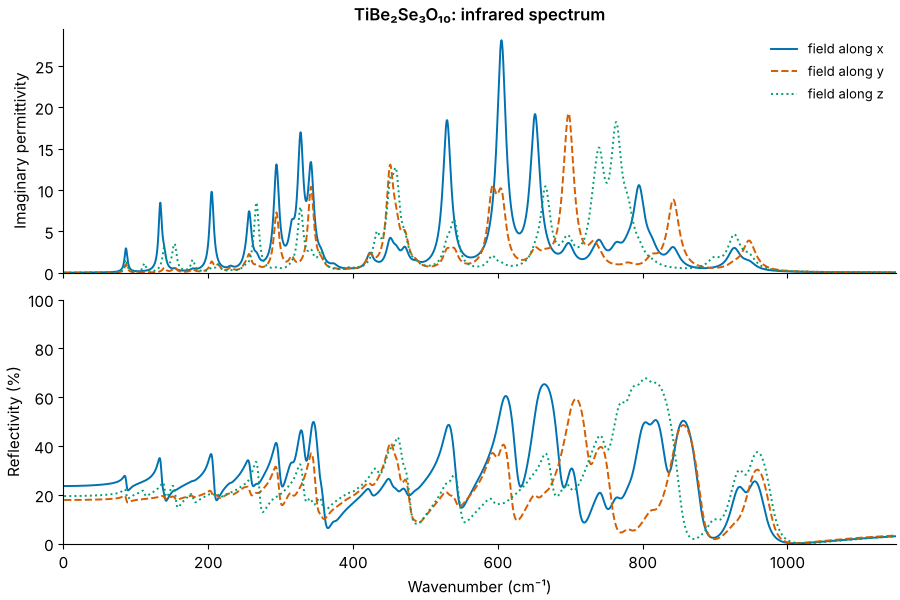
The imaginary permittivity (top) and the reflectivity at normal incidence (bottom) of polymorph S1 of TiBe2Se3O10, for light polarised along each Cartesian axis. Each line has an assumed width of 3 cm⁻¹ plus 2% of its frequency.

Without damping, the widest bands of negative permittivity are 843–879 cm⁻¹ along x; 843–882 cm⁻¹ along y; 813–852 cm⁻¹ along z.

## Error bars

The whole strength is 13103 ± 531 km/mol per formula unit. Worked out again, it changes by 530.0 with the Born charges raised by the program's estimate of their error. With the field's response in HSE06 instead it is 13050 km/mol per formula unit, which the error bar leaves out.

The error bars are numerical, and rounded up. They leave out the functional's own error, which is usually the larger, and all effects of temperature.

## Limits

Widths are assumed. Overtones, combinations, free carriers and the shifts that a powder's grains cause are left out.
